# Local structure and the atoms' vibrations: Ag4B2OF8, polymorph S38

The nominal charges in Ag4B2OF8 are Ag +1, B +3, O -2 and F -1.

The phonons here are calculated in the learned interatomic potential that was used for the structure search.

Total scattering and X-ray absorption fine structure see distances between atoms, blurred by vibration. Neighbours tend to move together, so the blur is less than their separate motions would give. For two atoms joined by the unit vector d, the mean square relative displacement is σ² = d·U₁·d + d·U₂·d − 2⟨(d·u₁)(d·u₂)⟩, where U is an atom's own mean square displacement and the last term is summed over all the phonons with their phases.

## Polymorph S38

The phonons are the learned potential's, from a supercell of 3450 atoms and a mesh of 10×10×6 wave vectors. Distances are those of its static structure, with no thermal expansion.

### Near contacts

Each row is a set of contacts that symmetry makes equal, in the first shell of its two elements. Two elements are listed if their shortest distance is within 1.25 times the larger of their nearest-neighbour distances. A shell ends at the widest gap in their distances that begins within 1.35 times the shortest. σ² is in Å². The last column is the share of the two atoms' separate motion at 300 K that their moving together removes.

| Pair | Length (Å) | In the primitive cell | σ² at 20 K | σ² at 100 K | σ² at 200 K | σ² at 300 K | σ² at 450 K | σ² at 600 K | Correlation |
| --- | --- | --- | --- | --- | --- | --- | --- | --- | --- |
| B–O | 1.418 | 1 | 0.0024 | 0.0024 | 0.0024 | 0.0025 | 0.0026 | 0.0029 | 93% |
| B–O | 1.419 | 1 | 0.0024 | 0.0024 | 0.0024 | 0.0025 | 0.0027 | 0.0029 | 93% |
| B–O | 1.420 | 1 | 0.0024 | 0.0024 | 0.0024 | 0.0025 | 0.0027 | 0.0029 | 93% |
| B–O | 1.420 | 1 | 0.0024 | 0.0024 | 0.0024 | 0.0025 | 0.0027 | 0.0029 | 93% |
| B–F | 1.402 | 1 | 0.0025 | 0.0025 | 0.0025 | 0.0026 | 0.0028 | 0.0031 | 93% |
| B–F | 1.405 | 1 | 0.0025 | 0.0025 | 0.0025 | 0.0026 | 0.0028 | 0.0032 | 93% |
| B–F | 1.405 | 1 | 0.0025 | 0.0025 | 0.0025 | 0.0026 | 0.0028 | 0.0032 | 94% |
| B–F | 1.407 | 1 | 0.0025 | 0.0025 | 0.0025 | 0.0026 | 0.0029 | 0.0032 | 93% |
| B–F | 1.415 | 1 | 0.0026 | 0.0026 | 0.0026 | 0.0027 | 0.0030 | 0.0034 | 95% |
| B–F | 1.416 | 1 | 0.0026 | 0.0026 | 0.0026 | 0.0027 | 0.0030 | 0.0034 | 94% |
| B–F | 1.418 | 1 | 0.0026 | 0.0026 | 0.0027 | 0.0028 | 0.0031 | 0.0035 | 94% |
| B–F | 1.420 | 1 | 0.0026 | 0.0026 | 0.0027 | 0.0028 | 0.0031 | 0.0035 | 94% |
| B–F | 1.421 | 1 | 0.0026 | 0.0026 | 0.0027 | 0.0028 | 0.0031 | 0.0035 | 94% |
| B–F | 1.422 | 1 | 0.0026 | 0.0027 | 0.0027 | 0.0028 | 0.0031 | 0.0035 | 93% |
| B–F | 1.422 | 1 | 0.0026 | 0.0027 | 0.0027 | 0.0028 | 0.0031 | 0.0035 | 93% |
| B–F | 1.425 | 1 | 0.0027 | 0.0027 | 0.0027 | 0.0028 | 0.0031 | 0.0036 | 94% |
| Ag–O | 2.245 | 1 | 0.0031 | 0.0037 | 0.0051 | 0.0068 | 0.0095 | 0.0124 | 80% |
| Ag–O | 2.265 | 1 | 0.0033 | 0.0039 | 0.0056 | 0.0075 | 0.0105 | 0.0137 | 78% |
| Ag–F | 2.253 | 1 | 0.0038 | 0.0044 | 0.0061 | 0.0082 | 0.0116 | 0.0152 | 82% |
| Ag–F | 2.264 | 1 | 0.0039 | 0.0045 | 0.0063 | 0.0085 | 0.0120 | 0.0157 | 82% |
| Ag–F | 2.265 | 1 | 0.0041 | 0.0048 | 0.0067 | 0.0091 | 0.0130 | 0.0170 | 77% |
| Ag–F | 2.265 | 1 | 0.0039 | 0.0046 | 0.0064 | 0.0086 | 0.0123 | 0.0161 | 81% |
| Ag–F | 2.267 | 1 | 0.0039 | 0.0046 | 0.0064 | 0.0086 | 0.0123 | 0.0160 | 80% |
| Ag–F | 2.287 | 1 | 0.0041 | 0.0048 | 0.0067 | 0.0090 | 0.0129 | 0.0169 | 80% |
| Ag–F | 2.306 | 1 | 0.0046 | 0.0065 | 0.0101 | 0.0143 | 0.0207 | 0.0273 | 74% |
| Ag–F | 2.307 | 1 | 0.0045 | 0.0054 | 0.0079 | 0.0108 | 0.0155 | 0.0204 | 72% |
| Ag–F | 2.316 | 1 | 0.0044 | 0.0051 | 0.0073 | 0.0099 | 0.0142 | 0.0187 | 77% |
| Ag–F | 2.324 | 1 | 0.0047 | 0.0068 | 0.0106 | 0.0150 | 0.0219 | 0.0288 | 71% |
| Ag–F | 2.338 | 1 | 0.0048 | 0.0066 | 0.0104 | 0.0146 | 0.0212 | 0.0280 | 71% |
| Ag–F | 2.338 | 1 | 0.0048 | 0.0068 | 0.0107 | 0.0151 | 0.0220 | 0.0291 | 71% |
| Ag–F | 2.351 | 1 | 0.0049 | 0.0062 | 0.0092 | 0.0129 | 0.0187 | 0.0246 | 82% |
| Ag–F | 2.356 | 1 | 0.0050 | 0.0063 | 0.0096 | 0.0135 | 0.0195 | 0.0257 | 81% |

Where a shell is narrow, a measurement sees its thermal σ² and the static variance of its lengths added together. By kind, and split at any gap of over 0.2 Å, these are:

| Pair | Contacts in the primitive cell | Mean length (Å) | Static variance (Å²) | Thermal σ² at 20 K (Å²) | At 300 K | Range of lengths (Å) | Range of σ² at 300 K |
| --- | --- | --- | --- | --- | --- | --- | --- |
| B–O | 4 | 1.419 | 0.0000 | 0.0024 | 0.0025 | 1.418 to 1.420 | 0.0025 to 0.0025 |
| B–F | 12 | 1.415 | 0.0001 | 0.0026 | 0.0027 | 1.402 to 1.425 | 0.0026 to 0.0028 |
| Ag–O | 2 | 2.255 | 0.0001 | 0.0032 | 0.0071 | 2.245 to 2.265 | 0.0068 to 0.0075 |
| Ag–F | 14 | 2.303 | 0.0012 | 0.0044 | 0.0113 | 2.253 to 2.356 | 0.0082 to 0.0151 |

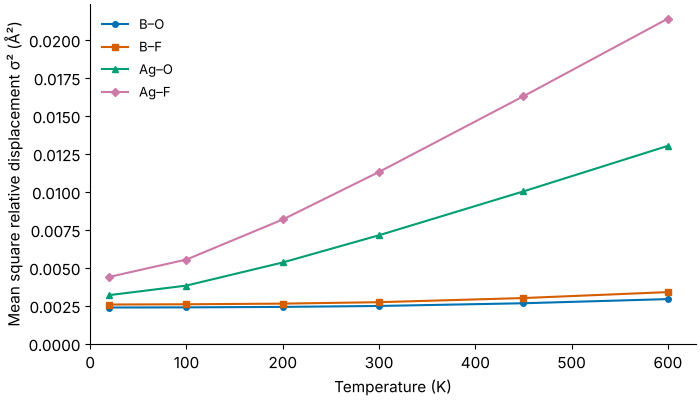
The mean σ² of each kind of near contact in S38. A stiff bond has a small value that rises slowly.

### Pair distribution

Every pair within 13.5 Å adds a Gaussian of variance σ² at its distance. With ρᵢⱼ(r) the pairs of two elements per Å and per atom, each counted from both of its atoms, ρ the atoms per Å³ and w an element's weight, G(r) = Σ wᵢ·wⱼ·ρᵢⱼ(r)/(⟨w⟩²·r) − 4πr·ρ. Here ρ = 1/12.813. For X-rays w is taken as the atomic number, and for neutrons it is the natural element's scattering length in pymatgen's table. At 300 K, in 1/Å²:

| r (Å) | X-rays | neutrons |
| --- | --- | --- |
| 1.20 | −1.18 | −1.18 |
| 1.30 | −1.21 | −0.79 |
| 1.40 | −0.66 | 3.83 |
| 1.50 | −1.28 | −0.09 |
| 1.60 | −1.57 | −1.56 |
| 1.70 | −1.67 | −1.67 |
| 1.80 | −1.76 | −1.76 |
| 1.90 | −1.85 | −1.86 |
| 2.00 | −1.90 | −1.91 |
| 2.10 | −1.54 | −1.57 |
| 2.20 | −0.02 | 0.75 |
| 2.30 | 1.36 | 3.76 |
| 2.40 | 0.57 | 1.67 |
| 2.50 | −0.12 | −0.05 |
| 2.60 | −0.33 | −0.35 |
| 2.70 | −0.49 | −0.43 |
| 2.80 | −0.53 | −0.27 |
| 2.90 | −0.37 | 0.09 |
| 3.00 | −0.06 | 0.52 |
| 3.10 | 0.19 | 0.68 |
| 3.20 | 0.32 | 0.45 |
| 3.30 | 0.51 | 0.10 |
| 3.40 | 0.91 | −0.12 |
| 3.50 | 1.39 | −0.22 |
| 3.60 | 1.75 | −0.11 |
| 3.70 | 1.81 | 0.03 |
| 3.80 | 1.46 | −0.22 |
| 3.90 | 0.94 | −0.26 |
| 4.00 | 0.49 | −0.19 |
| 4.10 | 0.20 | −0.04 |
| 4.20 | 0.04 | 0.19 |
| 4.30 | −0.06 | 0.35 |
| 4.40 | −0.12 | 0.34 |
| 4.50 | −0.14 | 0.30 |
| 4.60 | −0.26 | 0.25 |
| 4.70 | −0.59 | 0.03 |
| 4.80 | −1.03 | −0.18 |
| 4.90 | −1.33 | −0.28 |
| 5.00 | −1.32 | −0.22 |
| 5.10 | −1.00 | −0.01 |
| 5.20 | −0.52 | 0.23 |
| 5.30 | −0.06 | 0.34 |
| 5.40 | 0.25 | 0.23 |
| 5.50 | 0.32 | −0.07 |
| 5.60 | 0.12 | −0.39 |
| 5.70 | −0.27 | −0.63 |
| 5.80 | −0.66 | −0.69 |
| 5.90 | −0.90 | −0.59 |
| 6.00 | −0.90 | −0.37 |
| 6.10 | −0.70 | −0.13 |
| 6.20 | −0.38 | 0.06 |
| 6.30 | 0.01 | 0.17 |
| 6.40 | 0.45 | 0.20 |
| 6.50 | 0.93 | 0.21 |
| 6.60 | 1.37 | 0.23 |
| 6.70 | 1.67 | 0.28 |
| 6.80 | 1.78 | 0.35 |
| 6.90 | 1.70 | 0.45 |
| 7.00 | 1.49 | 0.53 |
| 7.10 | 1.20 | 0.56 |
| 7.20 | 0.88 | 0.50 |
| 7.30 | 0.52 | 0.37 |
| 7.40 | 0.08 | 0.21 |
| 7.50 | −0.44 | −0.01 |
| 7.60 | −1.01 | −0.25 |
| 7.70 | −1.51 | −0.47 |
| 7.80 | −1.84 | −0.62 |
| 7.90 | −1.97 | −0.65 |
| 8.00 | −1.89 | −0.58 |

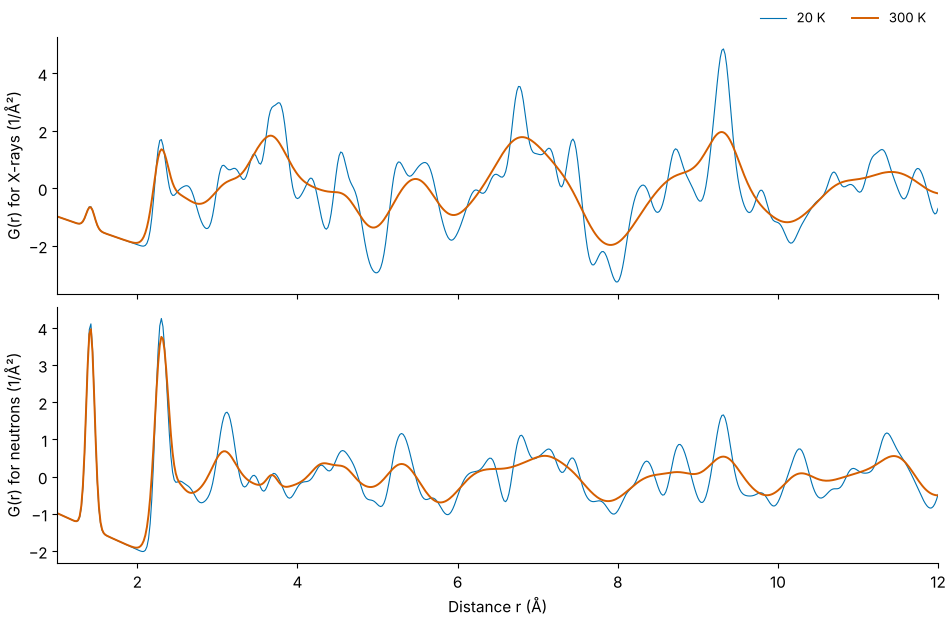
The reduced pair distribution function of S38 at 20 and 300 K, weighted for X-rays and for neutrons. The peaks' widths come from harmonic vibration alone, with no instrument's blur.

### Kinetic energies and isotopes

An atom's kinetic energy K is half of its share of every mode's energy, and its mean force constant is its mass times its mean square angular frequency. K exceeds the classical 3kT/2 by an amount that, when hot, goes as the force constant over the mass, so among one element's sites the stiffest draws the heavy isotopes most. Modes too soft to count elsewhere are given their classical energy here. For a nominal isotope one unit heavier than the element's mean mass m, whether or not it has one, ln β = (K/kT − 3/2)/(m + 1), to first order in the mass. For the first site below at 300 K that is (88.785/25.852 − 1.5)/(10.81 + 1) = 163.79×10⁻³. Between two phases at equilibrium the difference of their 1000 ln β is the vibrational part of the fractionation, per thousand. In the heaviest elements the nucleus's size matters more.

| Element | Atoms | Nearest neighbour (Å) | K at 20 K (meV) | K at 300 K | K at 600 K | Force constant (N/m) | 1000 ln β at 300 K | At 600 K |
| --- | --- | --- | --- | --- | --- | --- | --- | --- |
| B | 1 | 1.405 | 83.821 | 88.785 | 108.415 | 582 | 163.79 | 50.54 |
| B | 1 | 1.407 | 83.866 | 88.850 | 108.462 | 583 | 164.00 | 50.61 |
| B | 1 | 1.405 | 83.958 | 88.954 | 108.549 | 585 | 164.34 | 50.76 |
| B | 1 | 1.402 | 83.952 | 88.917 | 108.519 | 585 | 164.22 | 50.71 |
| O | 1 | 1.418 | 56.138 | 67.153 | 94.465 | 465 | 64.57 | 19.24 |
| O | 1 | 1.419 | 56.121 | 67.199 | 94.499 | 466 | 64.67 | 19.28 |
| F | 1 | 1.402 | 32.667 | 51.052 | 84.459 | 219 | 23.74 | 6.68 |
| F | 1 | 1.405 | 31.708 | 50.797 | 84.316 | 214 | 23.25 | 6.54 |
| F | 1 | 1.407 | 31.462 | 50.631 | 84.212 | 211 | 22.93 | 6.44 |
| F | 1 | 1.405 | 32.508 | 50.964 | 84.399 | 217 | 23.57 | 6.62 |
| F | 1 | 2.306 | 21.628 | 43.080 | 79.755 | 67 | 8.32 | 2.13 |
| F | 1 | 2.307 | 21.311 | 42.955 | 79.690 | 65 | 8.08 | 2.06 |
| F | 1 | 1.416 | 31.329 | 50.409 | 84.052 | 205 | 22.50 | 6.28 |
| F | 1 | 1.418 | 31.407 | 50.300 | 83.978 | 203 | 22.29 | 6.21 |
| F | 1 | 1.420 | 31.253 | 50.251 | 83.947 | 201 | 22.19 | 6.18 |
| F | 1 | 1.415 | 30.997 | 50.355 | 84.031 | 205 | 22.39 | 6.26 |
| F | 1 | 1.422 | 31.694 | 50.408 | 84.024 | 204 | 22.49 | 6.26 |
| F | 1 | 1.422 | 31.719 | 50.421 | 84.032 | 204 | 22.52 | 6.26 |
| F | 1 | 1.425 | 32.267 | 50.553 | 84.090 | 206 | 22.78 | 6.32 |
| F | 1 | 1.421 | 32.380 | 50.643 | 84.154 | 208 | 22.95 | 6.38 |
| F | 1 | 2.265 | 23.188 | 43.777 | 80.120 | 78 | 9.67 | 2.48 |
| F | 1 | 2.253 | 23.386 | 43.858 | 80.162 | 79 | 9.83 | 2.52 |
| Ag | 1 | 2.265 | 7.540 | 39.518 | 77.931 | 64 | 0.26 | 0.07 |
| Ag | 1 | 2.264 | 7.556 | 39.519 | 77.932 | 65 | 0.26 | 0.07 |
| Ag | 1 | 2.253 | 7.436 | 39.489 | 77.917 | 62 | 0.25 | 0.06 |
| Ag | 1 | 2.267 | 7.459 | 39.473 | 77.909 | 61 | 0.25 | 0.06 |
| Ag | 1 | 2.245 | 7.993 | 39.581 | 77.965 | 71 | 0.29 | 0.07 |
| Ag | 1 | 2.287 | 7.184 | 39.371 | 77.857 | 52 | 0.21 | 0.05 |
| Ag | 1 | 2.316 | 7.132 | 39.340 | 77.841 | 49 | 0.20 | 0.05 |
| Ag | 1 | 2.265 | 7.865 | 39.517 | 77.933 | 65 | 0.26 | 0.07 |

## Limits

As a test, six supercells were drawn from the harmonic phonons' own distribution of displacements, with zero-point motion. This is the rms force that the harmonic constants miss in them, as a share of the whole, at the first of 100, 300 and 600 K where it passes 40%. The test's supercell is smaller than the phonons', and has harmonic constants of its own. A large share need not shift an element's mean frequency much.

| T (K) | All atoms of S38 | B | O | F | Ag |
| --- | --- | --- | --- | --- | --- |
| 300 | 44% | 27% | 33% | 56% | 62% |

The motion is harmonic, so the peaks are symmetric. These values have no error bar of their own. For these phonons DFT's structure of S38 was relaxed afresh in the learned potential, which changed it by 4.7% in volume and up to 0.55 Å in an atom's place. The phonons are those of the result, which can differ from the search's structure too. With the force constants interpolated between the supercell's own wave vectors, S38 has imaginary modes down to 0.11i THz, which are left out of any sum that meets them. At q = (0, −1/8, 0) in the conventional cell's reciprocal axes, interpolation gives 0.11i THz, and a supercell that holds that wave vector gives 0.23 THz. So that mode is an artefact of the interpolation. In S38 44% of the rms force at 300 K isn't harmonic, so its values at that temperature and above are rough. No separate long-range electric term is added to the phonons, so the splitting of longitudinal from transverse optical modes is missing at Γ and rough near it. The Ag–F shell has no clear end, as the next distance after 2.356 Å is 2.442 Å. Neutrons are strongly absorbed by natural B, and that absorption is left out.
